# Isotope shifts of the vibrations: YbVPSe2NO13, polymorph F3

The nominal charges in YbVPSe2NO13 are Yb +3, V +5, P +5, Se +4, N +5 and O -2.

The state of this polymorph that was run is F3-1.

The modes are from r²SCAN+rVV10 with a Hubbard U of 3.94 eV on Yb, in our DFT code. The log of the vibrations tells of the spins and the U.

Changing an isotope changes the masses and leaves the force constants alone, so the shifts show which atoms each line belongs to. The dynamical matrix was built again from the force constants that were calculated for the vibrations at Γ, with each of the elements below in turn given another mass, and modes were paired by the overlap of their eigenvectors. A star marks a pair whose squared overlap is under 0.7, where the new mass mixes neighbouring modes and the shift means little. The masses are physical constants.

| Element | Usual mass (amu) | Substituted mass (amu) |
| --- | --- | --- |
| N | 14.007 | 15.000 |
| O | 15.999 | 17.999 |
| Se | 78.971 | 81.917 |

| cm⁻¹ | Symmetry | N's share (%), and shift with ¹⁵N (cm⁻¹) | O's share (%), and shift with ¹⁸O (cm⁻¹) | Se's share (%), and shift with ⁸²Se (cm⁻¹) |
| --- | --- | --- | --- | --- |
| 46.8 | A | 1, -0.02 | 44, -1.26 | 34, -0.29 |
| 50.2 | A | 1, -0.03 | 28, -0.84 | 34, -0.32 |
| 52.2 | A | 3, -0.06 | 33, -1.04 | 30, -0.28 |
| 63.0 | A | 4, -0.08 | 32, -1.23 | 25, -0.29 |
| 68.2 | A | 3, -0.07 | 35, -1.46 | 30, -0.38 |
| 79.9 | A | 2, -0.05 | 46, -2.29 | 13, -0.19 |
| 80.8 | A | 2, -0.05 | 28, -1.42 | 22, -0.33 |
| 84.5 | A | 4, -0.12 | 58, -2.87 | 11, -0.18 |
| 92.1 | A | 3, -0.08 | 47, -2.50 | 26, -0.45 |
| 98.6 | A | 5, -0.17 | 56, -3.29 | 29, -0.53 |
| 103.2 | A | 2, -0.06 | 37, -2.29 | 29, -0.55 |
| 115.7 | A | 4, -0.17 | 53, -3.87 | 24, -0.53 |
| 122.1 | A | 5, -0.21 | 68, -4.78 | 16, -0.35 |
| 122.6 | A | 6, -0.24 | 67, -4.82 | 22, -0.49 |
| 127.1 | A | 7, -0.31 | 58, -4.27 | 15, -0.34 |
| 132.6 | A | 5, -0.22 | 74, -5.80 | 10, -0.24 |
| 136.7 | A | 1, -0.03 | 57, -4.93 | 20, -0.51 |
| 139.5 | A | 5, -0.24 | 70, -5.55 | 13, -0.31 |
| 144.0 | A | 5, -0.24 | 69, -5.80 | 18, -0.48 |
| 145.9 | A | 5, -0.24 | 62, -5.32 | 20, -0.53 |
| 149.3 | A | 5, -0.23 | 57, -4.92 | 19, -0.51 |
| 152.2 | A | 5, -0.26 | 71, -6.45 | 15, -0.48 |
| 155.3 | A | 4, -0.20 | 45, -4.07 | 30, -0.78 |
| 161.3 | A | 6, -0.37 | 55, -4.89 | 10, -0.32 |
| 162.0 | A | 4, -0.21 | 76, -7.33 | 12, -0.32 |
| 172.7 | A | 2, -0.11 | 62, -6.48 | 11, -0.36 |
| 176.5 | A | 3, -0.17 | 66, -6.95 | 14, -0.45 |
| 177.6 | A | 3, -0.21 | 71, -7.29 | 11, -0.37 |
| 180.9 | A | 4, -0.27 | 63, -6.57 | 19, -0.62 |
| 184.2 | A | 2, -0.11 | 70, -7.28 | 8, -0.27 |
| 196.3 | A | 2, -0.13 | 49, -7.40* | 28, -1.04 |
| 199.6 | A | 2, -0.15 | 82, -9.28 | 5, -0.17 |
| 200.3 | A | 2, -0.12 | 83, -7.98* | 6, -0.20 |
| 204.7 | A | 2, -0.15 | 75, -8.90 | 16, -0.61 |
| 211.8 | A | 2, -0.14 | 63, -7.98 | 20, -0.78 |
| 214.8 | A | 1, -0.10 | 65, -8.09 | 17, -0.68 |
| 223.4 | A | 2, -0.17 | 80, -10.33 | 9, -0.36 |
| 225.2 | A | 0, -0.04 | 68, -8.75 | 23, -0.96 |
| 228.5 | A | 3, -0.23 | 83, -10.80 | 7, -0.28 |
| 229.6 | A | 1, -0.08 | 87, -11.38 | 7, -0.30 |
| 238.4 | A | 1, -0.09 | 70, -9.47 | 13, -0.56 |
| 245.1 | A | 1, -0.05 | 84, -11.79 | 5, -0.22 |
| 251.1 | A | 1, -0.12 | 85, -12.21 | 6, -0.26 |
| 254.4 | A | 0, -0.04 | 65, -9.69 | 10, -0.44 |
| 260.7 | A | 0, 0.00 | 73, -10.91 | 6, -0.27 |
| 270.8 | A | 0, -0.01 | 72, -11.67 | 12, -0.62 |
| 275.6 | A | 0, -0.01 | 79, -12.16 | 5, -0.26 |
| 282.0 | A | 0, -0.01 | 80, -12.98 | 9, -0.44 |
| 288.0 | A | 0, -0.01 | 83, -13.53 | 11, -0.59 |
| 292.2 | A | 0, -0.02 | 83, -13.88 | 8, -0.40 |
| 295.2 | A | 0, -0.01 | 79, -13.47 | 13, -0.73 |
| 307.9 | A | 0, -0.01 | 72, -13.38 | 10, -0.60 |
| 316.4 | A | 0, -0.01 | 67, -11.72 | 20, -1.08 |
| 323.9 | A | 0, -0.01 | 75, -13.88 | 6, -0.32 |
| 336.8 | A | 0, 0.00 | 71, -14.49 | 5, -0.30 |
| 341.9 | A | 0, 0.00 | 68, -13.75 | 8, -0.49 |
| 344.6 | A | 0, 0.00 | 75, -13.89 | 5, -0.28 |
| 356.1 | A | 0, -0.01 | 82, -16.37 | 8, -0.49 |
| 365.1 | A | 0, -0.01 | 88, -18.24 | 7, -0.44 |
| 381.5 | A | 0, -0.01 | 72, -16.00 | 9, -0.62 |
| 387.1 | A | 0, -0.01 | 83, -18.28 | 11, -0.75 |
| 397.1 | A | 0, -0.01 | 87, -20.03 | 7, -0.48 |
| 416.6 | A | 0, -0.01 | 88, -21.24 | 4, -0.31 |
| 426.8 | A | 0, -0.01 | 73, -17.62* | 6, -0.44 |
| 429.8 | A | 0, 0.00 | 91, -23.74* | 2, -0.17 |
| 436.6 | A | 0, -0.01 | 64, -14.52* | 3, -0.25 |
| 443.7 | A | 0, -0.01 | 89, -22.93* | 8, -0.65 |
| 453.9 | A | 0, -0.02 | 68, -17.00 | 12, -0.93 |
| 467.2 | A | 0, -0.01 | 90, -23.25* | 8, -0.85 |
| 467.6 | A | 0, -0.01 | 94, -25.72 | 4, -0.20 |
| 472.5 | A | 0, 0.00 | 94, -25.16 | 4, -0.36 |
| 492.2 | A | 0, 0.00 | 79, -21.85 | 9, -0.79 |
| 537.0 | A | 0, 0.00 | 65, -20.37 | 1, -0.10 |
| 537.9 | A | 0, -0.01 | 69, -21.63 | 3, -0.33 |
| 569.0 | A | 0, 0.00 | 75, -24.26 | 9, -0.89 |
| 579.1 | A | 0, -0.01 | 80, -26.39 | 10, -1.06 |
| 591.0 | A | 0, 0.00 | 68, -24.46 | 2, -0.24 |
| 603.9 | A | 0, -0.01 | 77, -25.77 | 7, -0.74 |
| 612.6 | A | 0, -0.01 | 74, -25.94 | 5, -0.56 |
| 629.2 | A | 0, -0.01 | 64, -24.06 | 1, -0.06 |
| 636.5 | A | 0, -0.01 | 65, -23.18 | 2, -0.20 |
| 690.8 | A | 0, 0.00 | 80, -31.26 | 15, -1.87 |
| 724.2 | A | 6, -1.64 | 94, -39.03 | 0, -0.02 |
| 724.6 | A | 5, -1.39 | 95, -39.36 | 0, -0.01 |
| 754.3 | A | 7, -2.03 | 92, -40.15 | 0, -0.03 |
| 760.8 | A | 10, -2.93 | 90, -39.96 | 0, -0.01 |
| 768.9 | A | 0, -0.09 | 82, -36.22 | 16, -2.26 |
| 772.1 | A | 0, -0.25 | 85, -37.21 | 13, -1.75 |
| 787.3 | A | 2, 1.79* | 81, -36.56 | 17, -2.35 |
| 803.3 | A | 74, -19.33 | 26, -11.34 | 0, -0.01 |
| 804.5 | A | 74, -22.19* | 25, -10.95 | 0, -0.06 |
| 867.5 | A | 0, -0.04 | 89, -44.10 | 10, -1.52 |
| 883.7 | A | 0, -0.08 | 84, -42.64 | 8, -1.22 |
| 900.0 | A | 0, 0.00 | 71, -38.38* | 2, -0.34 |
| 906.1 | A | 0, -0.02 | 79, -38.91* | 8, -1.25 |
| 923.4 | A | 0, 0.00 | 86, -44.94 | 10, -1.59 |
| 943.6 | A | 0, -0.03 | 79, -42.39 | 4, -0.68 |
| 951.4 | A | 0, -0.01 | 64, -36.20 | 0, -0.02 |
| 964.6 | A | 0, -0.03 | 78, -40.14 | 2, -0.36 |
| 1026.8 | A | 0, -0.04 | 81, -49.83 | 0, -0.08 |
| 1043.0 | A | 0, -0.01 | 86, -49.31 | 0, -0.07 |
| 1056.9 | A | 0, -0.01 | 85, -50.24 | 0, -0.08 |
| 1070.9 | A | 2, -0.65 | 98, -60.05 | 0, 0.00 |
| 1076.3 | A | 3, -1.19 | 97, -59.89 | 0, 0.00 |
| 1108.4 | A | 0, -0.01 | 74, -45.48 | 0, -0.05 |
| 1142.3 | A | 0, -0.02 | 61, -39.11 | 0, -0.05 |
| 1178.1 | A | 1, -0.25 | 63, -41.76 | 0, -0.04 |
| 1368.9 | A | 70, -31.81 | 30, -23.04 | 0, -0.01 |
| 1383.4 | A | 67, -30.89 | 32, -24.80 | 0, -0.01 |
| 1480.9 | A | 70, -34.46 | 30, -24.85 | 0, 0.00 |
| 1493.4 | A | 71, -35.61 | 29, -23.77 | 0, 0.00 |

For a small change of mass, or a mode that the element dominates, and unless the mode mixes with a near one of its own symmetry, a shift is close to ω[√(1 − s(1 − m/m′)) − 1], where m and m′ are the two masses and s is the element's share of the kinetic energy. That is exact for a diatomic molecule, and for any mode to first order in the change of mass. For the mode at 1071 cm⁻¹ (A) with ¹⁸O that is 1070.9 × [√(1 − 0.981 × 0.1111) − 1] = -60.03 cm⁻¹, against -60.05 from the whole matrix. The shifts are harmonic, and leave out the change of volume and the disorder of a mixture of isotopes.

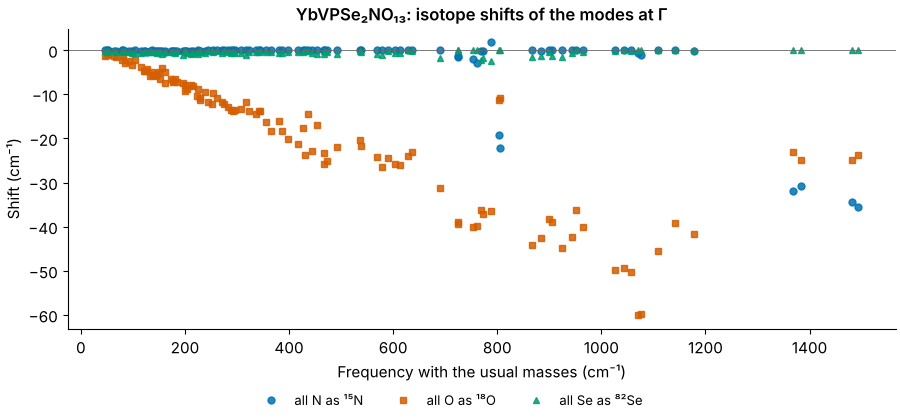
How far each real mode at Γ of polymorph F3 of YbVPSe2NO13 moves when all atoms of one element are given another isotope's mass.
